# Growing a film: the amorphous limit and substrates: K3Na7Li8Si6O3F36, polymorph F1

The nominal charges in K3Na7Li8Si6O3F36 are K +1, Na +1, Li +1, Si +4, O -2 and F -1.

Five copies of S1, of 126 atoms each, were melted in the learned potential at 2000 K, which is superheated and no melting point, and held there for 8 ps. Each liquid was relaxed as it stood, and also cooled from 1500 to 400 K at 34.4 K/ps and then relaxed.

To melt it, the crystal was expanded and heated in steps. The slowest element's mean square displacement in each step, as the median of the five, and then in each held liquid over its second half:
```
1200 K  0.72 Å²
1600 K  2.86 Å²
2000 K  5.18 Å²
in the liquids: 9.0 7.6 8.1 8.5 10.6 Å²
```

Energies in meV/atom at 0 K. Strongest Bragg peak (S1 has 0.28; above 0.5 not counted as a glass, a test that a recrystallised sample would pass here). Share of the nominal anions bonded to another one.
```
melt  quench   E - E(S1)  V/V(S1)  Bragg peak  paired anions
   1  at once      +75.6     1.13        0.12           0.00
   2  at once      +70.1     1.13        0.10           0.00
   3  at once      +60.3     1.14        0.15           0.00
   4  at once      +83.6     1.16        0.15           0.00
   5  at once      +65.3     1.09        0.13           0.00
   1  cooled       +39.3     1.12        0.20           0.00
   2  cooled       +55.8     1.15        0.14           0.00
   3  cooled       +43.7     1.14        0.20           0.00
   4  cooled       +50.5     1.12        0.13           0.00
   5  cooled       +34.5     1.04        0.14           0.00
at once: 5 glasses, lowest +60.3, mean +71.0, standard deviation 9.1
cooled: 5 glasses, lowest +34.5, mean +44.8, standard deviation 8.5
```

The samples are small and were cooled in picoseconds, so a real amorphous film would lie lower, and the limit is an upper bound. The standard deviation is between melts, and leaves out the error of the potential. Only lattices were compared, with nothing calculated of the interface or of reactions at it. Matches in large cells often arise by chance.

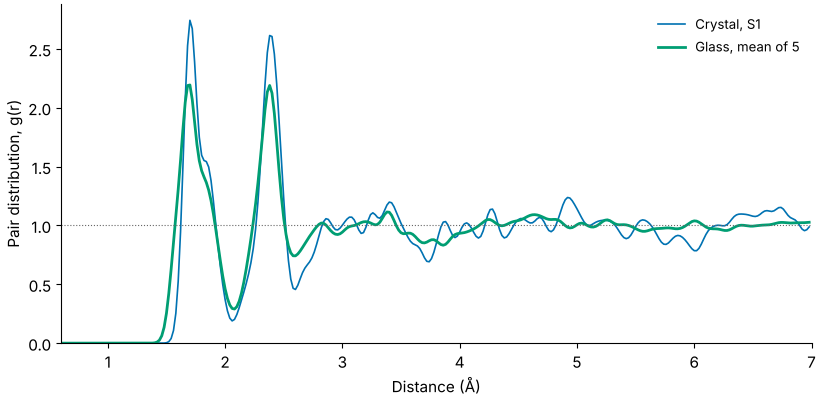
The pair distribution of all atoms in S1 and in the cooled glasses, broadened by 0.05 Å.

Each close polymorph's matches follow. Planes are indexed in the conventional cell on the first line, and a positive strain stretches the film.

```
F1: P1, a b c 7.610 10.442 10.607, angles 117.3 90.3 98.6, from DFT, at this ordering's positions with shared sites taken as one
substrate  face        film plane  cells, film:substrate  area (Å²)  film's strains (%)
BaF2       (1 1 0)     (0 1 0)                       1:3       80.6  +0.73 -0.81
Cu         (1 1 1)     (0 1 -1)                     1:15       82.4  +1.74 -1.76
CaF2       (1 1 0)     (0 1 0)                       1:4       82.9  +2.10 +0.54
Si         (1 1 0)     (0 1 0)                       1:4       83.5  +2.51 +0.95
GaP        (1 1 0)     (0 1 0)                       1:4       83.7  +2.60 +1.03
Au         (1 1 1)     (0 1 0)                      1:11       80.2  +2.32 -2.91
substrates that match: 9 of 29, the first 6 shown
```

```
F3: P1, a b c 7.437 10.406 10.744, angles 116.2 96.3 95.4, from DFT, at this ordering's positions with shared sites taken as one
substrate  face        film plane  cells, film:substrate  area (Å²)  film's strains (%)
Pt         (1 1 1)     (0 1 -1)                     1:12       80.2  -0.45 -1.22
Cu         (1 1 1)     (0 1 0)                      1:15       82.4  +2.20 +1.46
CaF2       (0 0 1)     (1 -1 0)                      1:8      117.2  +0.78 -1.06
Si         (0 0 1)     (1 -1 0)                      1:8      118.1  +1.19 -0.67
GaP        (0 0 1)     (1 -1 0)                      1:8      118.3  +1.27 -0.58
LaAlO3     (0 1 -1 2)  (1 -1 0)                      1:4      114.4  -0.53 -2.19
substrates that match: 6 of 29
```

```
S18: P1, a b c 7.428 10.403 10.840, angles 118.1 97.9 92.6, from DFT
substrate  face        film plane  cells, film:substrate  area (Å²)  film's strains (%)
Pt         (1 1 1)     (0 1 -1)                     1:12       80.2  +1.63 -1.23
Cu         (1 1 1)     (0 1 0)                      1:15       82.4  +2.85 +0.40
Al2O3      (0 1 -1 2)  (1 0 0)                       1:4       97.2  -0.46 -1.84
GaP        (0 0 1)     (1 -1 0)                      1:8      118.3  +2.01 -2.81
Si         (0 0 1)     (1 -1 0)                      1:8      118.1  +1.92 -2.90
LaAlO3     (0 1 -1 2)  (1 0 -1)                      1:4      114.4  +2.94 -2.86
substrates that match: 6 of 29
```

```
S15: P1, a b c 7.424 10.427 10.838, angles 118.0 96.8 93.2, from DFT
substrate  face        film plane  cells, film:substrate  area (Å²)  film's strains (%)
Pt         (1 1 1)     (0 1 -1)                     1:12       80.2  +1.55 -1.54
Cu         (1 1 1)     (0 1 0)                      1:15       82.4  +1.83 +1.22
Al2O3      (0 1 -1 2)  (1 0 0)                       1:4       97.2  -0.44 -2.17
GaP        (0 0 1)     (1 -1 0)                      1:8      118.3  +1.29 -2.39
Si         (0 0 1)     (1 -1 0)                      1:8      118.1  +1.20 -2.47
CaF2       (0 0 1)     (1 -1 0)                      1:8      117.2  +0.80 -2.86
substrates that match: 6 of 29
```

```
F2: P1, a b c 7.799 10.410 10.546, angles 116.5 100.3 90.8, from DFT, at this ordering's positions with shared sites taken as one
substrate  face        film plane  cells, film:substrate  area (Å²)  film's strains (%)
GaAs       (1 1 1)     (0 1 0)                       1:6       82.9  +2.49 -0.03
Ge         (1 1 1)     (0 1 0)                       1:6       83.1  +2.57 +0.06
Au         (1 1 1)     (0 0 1)                      1:11       80.2  +1.56 -2.75
substrates that match: 3 of 29
```

```
S35: P1, a b c 7.460 10.371 10.911, angles 118.2 98.0 91.8, from DFT
substrate  face        film plane  cells, film:substrate  area (Å²)  film's strains (%)
Pt         (1 1 1)     (0 1 -1)                     1:12       80.2  +1.83 -2.03
Cu         (1 1 1)     (0 1 0)                      1:15       82.4  +2.38 -0.21
Al2O3      (0 1 -1 2)  (1 0 0)                       1:4       97.2  -1.11 -1.37
substrates that match: 3 of 29
```

```
S27: P1, a b c 7.393 10.409 10.847, angles 117.9 96.2 92.6, from DFT
substrate  face        film plane  cells, film:substrate  area (Å²)  film's strains (%)
Cu         (1 1 1)     (0 1 0)                      1:15       82.4  +2.25 +1.02
Pt         (1 1 1)     (0 1 -1)                     1:12       80.2  +2.27 -2.28
Al2O3      (0 1 -1 2)  (1 0 0)                       1:4       97.2  -0.52 -2.09
GaP        (0 0 1)     (1 -1 0)                      1:8      118.3  +0.67 -2.72
Si         (0 0 1)     (1 -1 0)                      1:8      118.1  +0.59 -2.80
substrates that match: 5 of 29
```

```
S53: P1, a b c 7.434 10.432 10.839, angles 118.0 97.3 92.2, from DFT
substrate  face        film plane  cells, film:substrate  area (Å²)  film's strains (%)
Pt         (1 1 1)     (0 1 -1)                     1:12       80.2  +1.75 -1.98
Cu         (1 1 1)     (0 1 0)                      1:15       82.4  +2.14 +0.87
Al2O3      (0 1 -1 2)  (1 0 0)                       1:4       97.2  -0.45 -2.19
substrates that match: 3 of 29
```

```
S34: P1, a b c 7.682 10.508 10.715, angles 118.4 101.6 93.1, from DFT
substrate  face        film plane  cells, film:substrate  area (Å²)  film's strains (%)
Au         (1 1 1)     (0 0 1)                      1:11       80.2  -0.03 -0.47
MgO        (1 1 1)     (0 0 1)                      1:11       83.5  +2.00 +1.55
LaAlO3     (0 0 0 1)   (1 0 0)                       1:4       99.2  +2.04 -1.80
SiC        (0 0 0 1)   (1 0 0)                      1:12       98.2  +1.53 -2.30
AlN        (0 0 0 1)   (1 0 0)                      1:12      100.0  +2.43 -1.42
Al2O3      (0 1 -1 2)  (1 0 0)                       1:4       97.2  +0.99 -2.76
substrates that match: 7 of 29, the first 6 shown
```

```
S109: P1, a b c 8.194 9.733 9.901, angles 86.2 81.6 77.2, from DFT
substrates that match: 0 of 29
```

```
S93: P1, a b c 8.191 9.716 9.873, angles 88.7 82.2 80.5, from DFT
substrate  face        film plane  cells, film:substrate  area (Å²)  film's strains (%)
BaF2       (0 0 1)     (1 0 0)                       1:5       95.0  +0.93 -1.81
KCl        (0 0 1)     (1 0 0)                       1:5       97.0  +1.98 -0.78
Ge         (1 1 1)     (0 1 1)                       1:8      110.7  +1.40 -2.64
GaAs       (1 1 1)     (0 1 1)                       1:8      110.6  +1.31 -2.72
CdTe       (1 1 1)     (0 1 1)                       1:6      110.6  +1.31 -2.72
substrates that match: 5 of 29
```

```
S187: P1, a b c 7.806 10.036 10.065, angles 90.8 93.0 100.1, from DFT
substrate  face        film plane  cells, film:substrate  area (Å²)  film's strains (%)
GaP        (1 1 1)     (0 0 1)                       1:6       76.9  +1.46 -1.78
Si         (1 1 1)     (0 0 1)                       1:6       76.7  +1.37 -1.87
CaF2       (1 1 1)     (0 0 1)                       1:6       76.1  +0.97 -2.26
LiF        (0 0 1)     (0 0 1)                      1:10       79.1  +2.47 +0.06
Pt         (1 1 1)     (1 0 0)                      1:15      100.2  +0.90 -1.63
KCl        (0 0 1)     (1 0 0)                       1:5       97.0  -1.31 -2.64
substrates that match: 9 of 29, the first 6 shown
```

Those substrates' conventional cells, in Å, as relaxed in r²SCAN+rVV10:
```
BaF2     Fm-3m     6.166 6.166 6.166
Cu       Fm-3m     3.561 3.561 3.561
CaF2     Fm-3m     5.413 5.413 5.413
Si       Fd-3m     5.434 5.434 5.434
GaP      F-43m     5.439 5.439 5.439
Au       Fm-3m     4.103 4.103 4.103
Pt       Fm-3m     3.929 3.929 3.929
LaAlO3   R-3c      5.351 5.351 13.075
Al2O3    R-3c      4.750 4.750 12.962
GaAs     F-43m     5.649 5.649 5.649
Ge       Fd-3m     5.654 5.654 5.654
MgO      Fm-3m     4.187 4.187 4.187
SiC      P6_3mc    3.074 3.074 10.063
AlN      P6_3mc    3.101 3.101 4.969
KCl      Fm-3m     6.230 6.230 6.230
CdTe     F-43m     6.523 6.523 6.523
LiF      Fm-3m     3.977 3.977 3.977
```
